# The orderings of Sr2Eu2MnMo12Pb7O36 on framework F4

The nominal charges in Sr2Eu2MnMo12Pb7O36 are Sr +2, Eu +2, Mn +2, Mo +4, Pb +2 and O -2. This lists ways in which its elements can be arranged on one framework, each relaxed, atoms and cell together. These energies come from a learned interatomic potential, not from DFT, and are for static structures at zero pressure.

Framework F4 was taken from state S1399. In its cell of 60 atoms, Mn, Sr, Eu and Pb share sites, which gives 23760 arrangements. With the shared sites taken as alike it has space group P4/mbm, and 32 symmetry operations map the cell on itself. 1349 distinct ones were relaxed. A lattice cluster expansion proposed most of them, by importance sampling, but every energy is the potential's own.

The mean cell, in Å and degrees: a 7.920, b 7.918, c 11.933, α 90.1, β 90.0, γ 90.0
Its other atoms, in fractional coordinates:
Mo 0.249 0.752 0.169
Mo 0.750 0.752 0.502
Mo 0.749 0.752 0.169
Mo 0.248 0.752 0.836
Mo 0.248 0.752 0.503
Mo 0.749 0.751 0.836
Mo 0.748 0.251 0.836
Mo 0.749 0.252 0.169
Mo 0.749 0.252 0.502
Mo 0.249 0.252 0.503
Mo 0.249 0.251 0.836
Mo 0.250 0.252 0.169
O 0.726 0.001 0.834
O 0.270 0.001 0.836
O 0.732 0.002 0.168
O 0.267 0.002 0.168
O 0.783 0.002 0.503
O 0.215 0.002 0.502
O 0.748 0.748 0.669
O 0.499 0.728 0.837
O 0.249 0.749 0.669
O 0.999 0.772 0.837
O 0.999 0.769 0.168
O 0.999 0.720 0.502
O 0.251 0.752 0.003
O 0.249 0.754 0.336
O 0.750 0.753 0.336
O 0.499 0.735 0.169
O 0.499 0.785 0.502
O 0.748 0.753 0.003
O 0.283 0.502 0.502
O 0.715 0.502 0.502
O 0.771 0.501 0.838
O 0.227 0.501 0.838
O 0.233 0.502 0.169
O 0.766 0.502 0.169
O 0.499 0.216 0.503
O 0.499 0.268 0.168
O 0.748 0.252 0.336
O 0.247 0.251 0.669
O 0.499 0.273 0.837
O 0.251 0.251 0.336
O 0.999 0.229 0.837
O 0.999 0.235 0.169
O 0.751 0.251 0.669
O 0.751 0.250 0.002
O 0.247 0.252 0.003
O 0.999 0.285 0.502
The shared sites:
1 0.998 0.009 0.002
2 0.501 0.000 0.005
3 0.997 0.498 0.000
4 0.497 0.503 0.999
5 0.000 0.006 0.667
6 0.493 0.002 0.338
7 0.998 0.997 0.336
8 0.504 0.004 0.667
9 0.999 0.503 0.669
10 0.999 0.500 0.336
11 0.499 0.502 0.336
12 0.499 0.513 0.665

Each line gives the elements on the shared sites in that order, the space group before relaxing if it isn't P1, the number of arrangements that symmetry makes the same as this one, the relaxed volume in Å³/atom, and the energy in meV per atom above the lowest state of Sr2Eu2MnMo12Pb7O36 that the search found. These are the 100 lowest of the 1349, in no order.

Pb Pb Sr Sr Pb Eu Eu Pb Pb Mn Pb Pb, Pmm2, ×8, 12.44, +23.4
Pb Pb Sr Sr Eu Eu Pb Pb Pb Mn Pb Pb, Pmm2, ×8, 12.45, +23.4
Pb Pb Pb Eu Sr Pb Pb Sr Mn Pb Pb Eu, Pmm2, ×8, 12.39, +23.2
Pb Pb Pb Eu Pb Eu Sr Pb Sr Mn Pb Pb, Pmm2, ×8, 12.44, +23.5
Sr Sr Pb Pb Eu Pb Pb Eu Mn Pb Pb Pb, Pmm2, ×8, 12.40, +23.5
Pb Sr Pb Pb Pb Pb Pb Mn Eu Pb Eu Sr, Pmm2, ×8, 12.44, +23.3
Pb Pb Pb Pb Pb Pb Sr Sr Mn Eu Pb Eu, Pmm2, ×8, 12.39, +23.3
Pb Pb Pb Pb Pb Eu Pb Pb Sr Sr Mn Eu, Pmm2, ×8, 12.39, +23.4
Pb Pb Pb Pb Eu Pb Pb Sr Mn Pb Eu Sr, Pmm2, ×8, 12.39, +23.1
Pb Sr Pb Eu Pb Pb Pb Mn Eu Pb Pb Sr, Pmm2, ×8, 12.44, +23.1
Pb Pb Pb Pb Eu Eu Sr Sr Pb Mn Pb Pb, Pmm2, ×8, 12.44, +23.4
Eu Pb Pb Pb Pb Sr Sr Pb Pb Mn Eu Pb, Pmm2, ×8, 12.39, +23.1
Pb Pb Pb Pb Pb Eu Sr Pb Sr Mn Eu Pb, Pmm2, ×8, 12.39, +23.1
Pb Pb Pb Pb Eu Pb Pb Mn Sr Pb Sr Eu, Pmm2, ×8, 12.39, +22.9
Pb Pb Sr Eu Pb Sr Eu Pb Pb Pb Mn Pb, Pmm2, ×8, 12.44, +23.4
Pb Pb Pb Pb Pb Eu Mn Pb Pb Sr Sr Eu, Pm, ×8, 12.39, +23.5
Pb Pb Pb Pb Eu Pb Eu Sr Mn Sr Pb Pb, Pmm2, ×8, 12.39, +23.3
Eu Pb Pb Pb Sr Pb Pb Mn Pb Pb Eu Sr, Pmm2, ×8, 12.39, +23.3
Eu Pb Sr Eu Pb Pb Pb Pb Mn Pb Pb Sr, Pmm2, ×8, 12.45, +23.5
Pb Eu Pb Sr Pb Pb Pb Mn Sr Pb Pb Eu, Pmm2, ×8, 12.44, +23.4
Pb Sr Pb Pb Eu Eu Sr Pb Pb Mn Pb Pb, Pmm2, ×8, 12.40, +23.4
Pb Pb Pb Pb Sr Eu Mn Pb Pb Sr Eu Pb, Pm, ×8, 12.39, +23.1
Pb Pb Pb Sr Eu Pb Pb Mn Sr Pb Pb Eu, Pmm2, ×8, 12.39, +22.9
Pb Pb Pb Pb Pb Sr Sr Pb Eu Mn Eu Pb, Pmm2, ×8, 12.39, +23.2
Pb Pb Pb Pb Pb Sr Eu Sr Pb Pb Mn Eu, Pmm2, ×8, 12.39, +23.0
Sr Sr Eu Pb Pb Eu Mn Pb Pb Pb Pb Pb, Pm, ×8, 12.45, +23.1
Pb Pb Pb Pb Pb Eu Eu Pb Sr Pb Mn Sr, Pmm2, ×8, 12.40, +23.1
Eu Pb Sr Pb Pb Pb Mn Pb Pb Sr Eu Pb, Pm, ×8, 12.44, +23.3
Pb Pb Eu Pb Sr Pb Eu Sr Mn Pb Pb Pb, Pmm2, ×8, 12.39, +23.5
Sr Eu Sr Pb Pb Pb Pb Pb Eu Pb Pb Mn, Pm, ×8, 12.45, +23.5
Pb Pb Pb Eu Pb Pb Pb Eu Mn Sr Sr Pb, Pmm2, ×8, 12.39, +23.5
Pb Eu Pb Pb Pb Mn Eu Pb Pb Sr Sr Pb, Pmm2, ×8, 12.39, +23.2
Pb Eu Sr Sr Pb Pb Pb Mn Eu Pb Pb Pb, Pmm2, ×8, 12.45, +23.4
Pb Eu Pb Sr Pb Mn Eu Pb Pb Sr Pb Pb, Pmm2, ×8, 12.44, +23.5
Pb Sr Pb Pb Mn Pb Eu Sr Pb Pb Pb Eu, Pmm2, ×8, 12.39, +23.4
Pb Pb Pb Pb Mn Eu Sr Pb Pb Sr Pb Eu, Pmm2, ×8, 12.39, +23.2
Pb Pb Pb Pb Eu Pb Pb Sr Pb Eu Sr Mn, Pm, ×8, 12.44, +23.5
Pb Sr Sr Pb Pb Eu Eu Pb Pb Pb Mn Pb, Pmm2, ×8, 12.39, +23.4
Sr Eu Pb Sr Pb Pb Pb Pb Eu Pb Pb Mn, Pm, ×8, 12.45, +23.4
Pb Pb Pb Pb Eu Eu Pb Sr Sr Pb Pb Mn, Pm, ×8, 12.44, +23.5
Pb Eu Eu Sr Pb Pb Pb Pb Pb Sr Mn Pb, Pmm2, ×8, 12.45, +23.3
Pb Pb Pb Pb Pb Eu Sr Pb Sr Mn Pb Eu, Pmm2, ×8, 12.39, +23.1
Pb Sr Eu Pb Mn Pb Pb Sr Pb Pb Pb Eu, Pmm2, ×8, 12.44, +23.3
Eu Pb Pb Mn Pb Eu Pb Pb Pb Sr Sr Pb, Pmm2, ×8, 12.45, +23.1
Pb Pb Pb Pb Pb Sr Mn Eu Pb Sr Eu Pb, Pm, ×8, 12.43, +23.3
Pb Pb Pb Pb Eu Pb Sr Pb Sr Mn Eu Pb, Pmm2, ×8, 12.39, +23.1
Pb Eu Pb Pb Pb Sr Sr Pb Pb Eu Mn Pb, Pmm2, ×8, 12.39, +22.9
Eu Pb Sr Mn Pb Pb Pb Eu Sr Pb Pb Pb, Pmm2, ×8, 12.40, +23.5
Pb Sr Eu Sr Pb Eu Pb Pb Pb Mn Pb Pb, Pmm2, ×8, 12.45, +23.5
Pb Pb Pb Pb Eu Pb Pb Eu Mn Pb Sr Sr, Pmm2, ×8, 12.39, +23.2
Pb Pb Pb Pb Pb Eu Eu Sr Pb Sr Mn Pb, Pmm2, ×8, 12.39, +23.3
Sr Pb Pb Pb Pb Pb Eu Sr Mn Pb Pb Eu, Pmm2, ×8, 12.39, +23.3
Pb Pb Pb Pb Pb Eu Sr Sr Pb Pb Mn Eu, Pmm2, ×8, 12.39, +23.2
Pb Pb Pb Pb Mn Eu Sr Pb Sr Eu Pb Pb, Pmm2, ×8, 12.39, +23.5
Sr Eu Sr Pb Pb Pb Eu Pb Pb Pb Mn Pb, Pmm2, ×8, 12.40, +23.4
Sr Pb Pb Pb Eu Eu Sr Pb Pb Mn Pb Pb, Pmm2, ×8, 12.39, +23.1
Sr Pb Sr Eu Pb Pb Pb Eu Mn Pb Pb Pb, Pmm2, ×8, 12.45, +23.0
Pb Pb Sr Pb Pb Pb Eu Sr Mn Pb Pb Eu, Pmm2, ×8, 12.39, +23.3
Eu Sr Sr Eu Pb Pb Pb Pb Pb Mn Pb Pb, Pmm2, ×8, 12.48, +23.3
Eu Pb Pb Pb Pb Eu Sr Pb Sr Mn Pb Pb, Pmm2, ×8, 12.39, +23.4
Pb Pb Pb Pb Pb Pb Pb Eu Mn Sr Eu Sr, Pmm2, ×8, 12.39, +23.0
Sr Pb Eu Sr Pb Pb Eu Pb Pb Mn Pb Pb, Pmm2, ×8, 12.45, +23.3
Eu Sr Pb Eu Pb Mn Pb Pb Pb Sr Pb Pb, Pmm2, ×8, 12.45, +23.4
Pb Pb Sr Pb Eu Pb Sr Pb Mn Pb Pb Eu, Pmm2, ×8, 12.39, +23.4
Pb Pb Eu Sr Eu Pb Pb Sr Pb Pb Pb Mn, Pm, ×8, 12.44, +23.3
Sr Eu Eu Sr Pb Pb Pb Pb Pb Mn Pb Pb, Pmm2, ×8, 12.48, +23.3
Pb Pb Pb Pb Pb Eu Eu Pb Sr Sr Mn Pb, Pmm2, ×8, 12.39, +23.1
Sr Pb Pb Pb Eu Sr Pb Mn Pb Pb Eu Pb, Pmm2, ×8, 12.39, +23.3
Sr Pb Eu Pb Pb Eu Sr Pb Pb Mn Pb Pb, Pmm2, ×8, 12.39, +23.0
Eu Pb Sr Mn Pb Pb Pb Pb Eu Pb Pb Sr, Pmm2, ×8, 12.40, +23.3
Pb Pb Eu Pb Mn Pb Sr Pb Sr Pb Pb Eu, Pmm2, ×8, 12.39, +23.0
Sr Eu Pb Sr Pb Pb Pb Mn Eu Pb Pb Pb, Pmm2, ×8, 12.45, +23.2
Pb Pb Pb Pb Eu Eu Pb Sr Pb Mn Pb Sr, Pmm2, ×8, 12.40, +23.4
Sr Pb Eu Pb Sr Pb Mn Eu Pb Pb Pb Pb, Pm, ×8, 12.45, +23.5
Pb Pb Sr Eu Pb Eu Sr Pb Pb Mn Pb Pb, Pmm2, ×8, 12.44, +23.0
Pb Pb Pb Pb Sr Eu Pb Sr Mn Pb Pb Eu, Pmm2, ×8, 12.39, +23.5
Pb Pb Pb Pb Pb Eu Pb Mn Eu Pb Sr Sr, Pmm2, ×8, 12.44, +23.4
Pb Pb Pb Pb Sr Eu Eu Pb Sr Mn Pb Pb, Pmm2, ×8, 12.39, +23.1
Pb Pb Sr Eu Eu Pb Sr Pb Mn Pb Pb Pb, Pmm2, ×8, 12.39, +23.3
Sr Pb Sr Pb Eu Eu Pb Pb Pb Mn Pb Pb, Pmm2, ×8, 12.40, +23.5
Pb Pb Pb Pb Sr Pb Pb Eu Mn Eu Pb Sr, Pmm2, ×8, 12.43, +23.4
Sr Sr Pb Pb Pb Eu Mn Pb Pb Pb Eu Pb, Pm, ×8, 12.44, +23.4
Eu Pb Sr Pb Pb Pb Pb Mn Eu Pb Pb Sr, Pmm2, ×8, 12.45, +23.5
Pb Pb Pb Pb Eu Eu Sr Pb Sr Mn Pb Pb, Pmm2, ×8, 12.39, +22.8
Pb Eu Pb Sr Pb Pb Sr Pb Pb Eu Mn Pb, Pmm2, ×8, 12.39, +23.0
Pb Pb Pb Sr Sr Pb Eu Eu Mn Pb Pb Pb, Pmm2, ×8, 12.39, +23.1
Pb Pb Pb Pb Pb Eu Eu Sr Sr Pb Mn Pb, Pmm2, ×8, 12.39, +23.4
Pb Pb Pb Pb Eu Pb Pb Sr Mn Eu Sr Pb, Pmm2, ×8, 12.39, +23.3
Pb Pb Sr Eu Eu Pb Sr Pb Pb Mn Pb Pb, Pmm2, ×8, 12.45, +23.4
Pb Pb Pb Eu Eu Pb Pb Sr Sr Pb Pb Mn, Pm, ×8, 12.44, +23.4
Sr Sr Eu Pb Pb Pb Eu Pb Pb Mn Pb Pb, Pmm2, ×8, 12.45, +23.5
Pb Eu Pb Pb Sr Pb Pb Sr Mn Pb Pb Eu, Pmm2, ×8, 12.39, +23.5
Eu Pb Sr Sr Pb Pb Pb Eu Mn Pb Pb Pb, Pmm2, ×8, 12.45, +23.1
Pb Eu Pb Sr Pb Sr Eu Pb Pb Pb Mn Pb, Pmm2, ×8, 12.44, +23.2
Pb Pb Eu Pb Pb Sr Eu Pb Pb Sr Mn Pb, Pmm2, ×8, 12.39, +23.0
Pb Eu Sr Pb Pb Pb Sr Pb Pb Eu Mn Pb, Pmm2, ×8, 12.44, +23.5
Pb Eu Pb Pb Pb Sr Eu Pb Pb Sr Mn Pb, Pmm2, ×8, 12.44, +23.2
Pb Pb Pb Eu Eu Pb Pb Sr Mn Sr Pb Pb, Pmm2, ×8, 12.39, +23.3
Sr Pb Eu Sr Pb Pb Mn Pb Pb Pb Eu Pb, Pm, ×8, 12.45, +23.4
Pb Sr Pb Pb Pb Mn Eu Pb Pb Sr Eu Pb, Pmm2, ×8, 12.39, +23.0

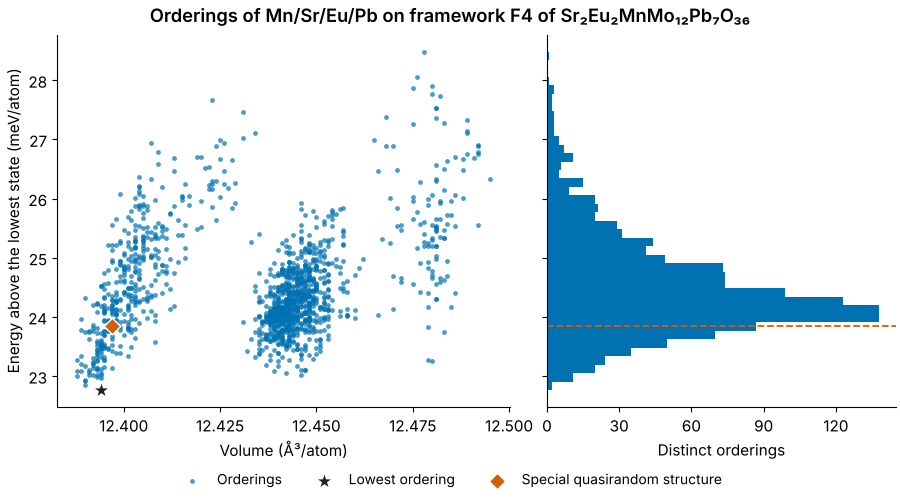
A sample of 1,349 orderings of Mn/Sr/Eu/Pb in the 60-atom cell of framework F4, weighted towards low energies, lies from +22.8 to +28.5 meV/atom once relaxed. The special quasirandom structure lies at +23.8.
